# Adsorption of small molecules: SrCoCu3O4, polymorph S60

The nominal charges in SrCoCu3O4 are Sr +2, Co +3, Cu +1 and O -2.

## Set-up

The slabs are cut from polymorph S60, as DFT relaxed it. Its indices are those of the surface energies.

The adsorption energy is E = E_both − E_slab − E_molecule, which is negative where the molecule binds. It bears on how the crystal takes to air, and on its use as a sensor or a catalyst.

The face is (100), on its best cut. It is in a slab of 144 atoms whose surface cell is 12.39 by 7.60 Å at 90.0°, with one molecule in it. The sites are searched in PET-MAD, an open machine-learned potential trained on r²SCAN, with the D3 dispersion correction added. D3 alone treats Co as Cu. In each try the molecule is turned at random, lowered at a random place until it touches, and relaxed together with 14 of the slab's atoms. Those over 4 Å under the top are held. So are the magnetic atoms and their nearest neighbours, out to 1.15 times each one's shortest distance, where PET-OMat had relaxed them, since PET-MAD has no spin. Any binding to them is therefore unsure, in either direction. Water is also started split, as OH and H. A molecule counts as split if its own bonds have changed. After each try the molecule is taken away and the face relaxed again. If that lies over 0.05 eV under the clean face, the molecule has also set off a change of the face, and E_slab is the changed face's energy. A try doesn't count if it gains over 6 eV, if it only swaps an H with the slab, or if the molecule or a piece of it ends over 4.5 Å from the slab.

## The search

PET-MAD returned −901.5714 eV for the clean slab, and the following for the molecules alone.

| Molecule | Energy (eV) | Bonds (Å) |
| --- | --- | --- |
| H₂O | −15.3019 | O–H 0.96, O–H 0.96 |
| CO₂ | −24.7570 | C–O 1.16, C–O 1.16 |
| CO | −16.0395 | O–C 1.13 |
| NH₃ | −20.7768 | N–H 1.01, N–H 1.01, N–H 1.01 |

### H₂O

The contacts are the shortest distance from each of the molecule's elements to the slab, and name the molecule's atom first. The height is its mean above the face's outermost atom.

| Started | Ended | Energy (eV) | E_slab (eV) | Adsorption energy (eV) | Its bonds (Å) | Closest contacts (Å) | Height (Å) | Face's largest move (Å) | Counts |
| --- | --- | --- | --- | --- | --- | --- | --- | --- | --- |
| split | split | −917.8528 | −901.5714 | −0.979 | O–H 0.96 | H–O 0.97, O–Co 1.88 | 0.69 | 0.08 | yes |
| split | split | −917.8526 | −901.5714 | −0.979 | O–H 0.96 | H–O 0.97, O–Co 1.88 | 0.69 | 0.08 | yes |
| whole | whole | −917.8038 | −901.5714 | −0.930 | O–H 0.96, O–H 0.99 | H–O 1.79, O–Sr 2.61 | 1.49 | 0.11 | yes |
| whole | whole | −917.8034 | −901.5714 | −0.930 | O–H 0.96, O–H 0.98 | H–O 1.84, O–Sr 2.62 | 1.46 | 0.10 | yes |
| whole | whole | −917.7989 | −901.5714 | −0.926 | O–H 0.96, O–H 0.99 | H–O 1.79, O–Sr 2.62 | 1.57 | 0.14 | yes |
| whole | whole | −917.7940 | −901.5714 | −0.921 | O–H 0.96, O–H 0.98 | H–O 1.94, O–Sr 2.61 | 1.42 | 0.08 | yes |
| whole | whole | −917.7379 | −901.5714 | −0.865 | O–H 0.96, O–H 0.97 | H–Cu 2.48, O–Sr 2.65 | 1.32 | 0.07 | yes |
| whole | whole | −917.7345 | −901.5714 | −0.861 | O–H 0.96, O–H 0.97 | O–Sr 2.64, H–Cu 2.66 | 1.34 | 0.05 | yes |
| split | split | −917.5213 | −901.5714 | −0.648 | O–H 0.96 | H–O 0.97, O–Cu 1.96 | 0.89 | 0.32 | yes |
| whole | whole | −917.3946 | −901.5714 | −0.521 | O–H 0.97, O–H 0.97 | H–O 1.93, O–Co 2.67 | 1.39 | 0.03 | yes |
| split | split | −916.6309 | −901.5714 | 0.242 | O–H 0.96 | H–Co 1.42, O–Cu 1.90 | 0.86 | 0.27 | yes |
| split | split | −916.5174 | −901.5714 | 0.356 | O–H 0.96 | H–Cu 1.58, O–Cu 1.92 | 0.76 | 0.29 | yes |
| split | split | −915.9318 | −901.5714 | 0.941 | O–H 0.96 | H–Cu 1.50, O–Cu 1.96 | 0.82 | 0.30 | yes |
| split | split | −913.9325 | −901.5714 | 2.941 | O–H 1.00 | O–O 1.49, H–Cu 1.53 | 0.94 | 0.41 | yes |

### CO₂

| Started | Ended | Energy (eV) | E_slab (eV) | Adsorption energy (eV) | Its bonds (Å) | Closest contacts (Å) | Height (Å) | Face's largest move (Å) | Counts |
| --- | --- | --- | --- | --- | --- | --- | --- | --- | --- |
| whole | whole | −926.9983 | −901.5714 | −0.670 | C–O 1.15, C–O 1.17 | O–Sr 2.71, C–O 2.88 | 2.25 | 0.08 | yes |
| whole | whole | −926.9935 | −901.5714 | −0.665 | C–O 1.15, C–O 1.17 | O–Sr 2.75, C–O 3.15 | 2.02 | 0.05 | yes |
| whole | whole | −926.9933 | −901.5714 | −0.665 | C–O 1.15, C–O 1.17 | O–Sr 2.74, C–O 2.86 | 2.13 | 0.06 | yes |
| whole | whole | −926.9903 | −901.5714 | −0.662 | C–O 1.15, C–O 1.17 | O–Sr 2.70, C–Cu 3.05 | 2.35 | 0.10 | yes |
| whole | whole | −926.9831 | −901.5714 | −0.655 | C–O 1.15, C–O 1.17 | O–Sr 2.77, C–O 3.14 | 1.97 | 0.05 | yes |
| whole | whole | −926.9436 | −901.5714 | −0.615 | C–O 1.15, C–O 1.17 | O–Sr 2.70, C–Sr 3.76 | 2.36 | 0.03 | yes |
| whole | whole | −926.8290 | −901.5714 | −0.501 | C–O 1.16, C–O 1.17 | C–O 2.67, O–O 2.91 | 2.40 | 0.02 | yes |

### CO

| Started | Ended | Energy (eV) | E_slab (eV) | Adsorption energy (eV) | Its bonds (Å) | Closest contacts (Å) | Height (Å) | Face's largest move (Å) | Counts |
| --- | --- | --- | --- | --- | --- | --- | --- | --- | --- |
| whole | whole | −918.2184 | −901.5714 | −0.608 | O–C 1.14 | C–Cu 2.09, O–Cu 2.89 | 2.09 | 0.20 | yes |
| whole | whole | −918.1847 | −901.5714 | −0.574 | O–C 1.15 | C–Co 2.42, O–Sr 2.90 | 0.72 | 0.05 | yes |
| whole | whole | −918.0541 | −901.5714 | −0.443 | O–C 1.12 | C–O 2.97, O–O 3.35 | 1.93 | 0.01 | yes |
| whole | whole | −917.9279 | −901.5714 | −0.317 | O–C 1.13 | O–Sr 2.86, C–O 2.93 | 1.76 | 0.04 | yes |
| whole | whole | −917.9255 | −901.5714 | −0.315 | O–C 1.13 | O–Sr 2.87, C–O 2.97 | 1.86 | 0.04 | yes |
| whole | whole | −917.8529 | −901.5714 | −0.242 | O–C 1.13 | C–O 2.94, O–O 3.18 | 2.18 | 0.02 | yes |
| whole | whole | −917.8189 | −901.5714 | −0.208 | O–C 1.13 | C–O 3.00, O–O 3.18 | 2.64 | 0.01 | yes |

### NH₃

| Started | Ended | Energy (eV) | E_slab (eV) | Adsorption energy (eV) | Its bonds (Å) | Closest contacts (Å) | Height (Å) | Face's largest move (Å) | Counts |
| --- | --- | --- | --- | --- | --- | --- | --- | --- | --- |
| whole | whole | −923.2786 | −901.5714 | −0.930 | N–H 1.01, N–H 1.01, N–H 1.02 | H–O 2.18, N–Sr 2.75 | 1.87 | 0.10 | yes |
| whole | whole | −923.2760 | −901.5714 | −0.928 | N–H 1.01, N–H 1.01, N–H 1.02 | H–O 2.16, N–Sr 2.76 | 1.75 | 0.05 | yes |
| whole | whole | −923.2755 | −901.5714 | −0.927 | N–H 1.01, N–H 1.01, N–H 1.02 | H–O 2.25, N–Sr 2.75 | 1.82 | 0.06 | yes |
| whole | whole | −923.2634 | −901.5714 | −0.915 | N–H 1.01, N–H 1.01, N–H 1.02 | H–Cu 2.58, N–Sr 2.78 | 1.56 | 0.06 | yes |
| whole | whole | −923.2531 | −901.5714 | −0.905 | N–H 1.01, N–H 1.02, N–H 1.02 | H–O 2.74, N–Sr 2.78 | 1.45 | 0.05 | yes |
| whole | whole | −922.7630 | −901.5714 | −0.415 | N–H 1.01, N–H 1.01, N–H 1.02 | H–O 2.32, N–O 3.16 | 2.22 | 0.02 | yes |
| whole | whole | −922.5579 | −901.5714 | −0.210 | N–H 1.01, N–H 1.01, N–H 1.02 | H–O 2.31, N–O 3.20 | 2.65 | 0.02 | yes |

For the most strongly bound try, H₂O, split, E = −917.8528 − (−901.5714) − (−15.3019) = −0.979 eV. The whole search took 4 minutes on a machine with 60 CPU cores.

## Result

| Molecule | PET-MAD (eV) | Closest contacts (Å) |
| --- | --- | --- |
| H₂O, split | −0.98 | H–O 0.97, O–Co 1.88 |
| H₂O | −0.93 | H–O 1.79, O–Sr 2.61 |
| NH₃ | −0.93 | H–O 2.18, N–Sr 2.75 |
| CO₂ | −0.67 | O–Sr 2.71, C–O 2.88 |
| CO | −0.61 | C–Cu 2.09, O–Cu 2.89 |

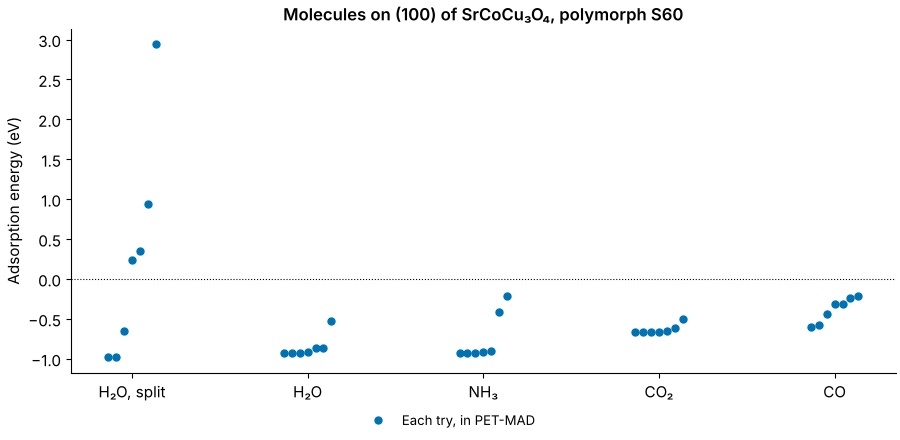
The adsorption energy at the end of each try that counts. Below zero the molecule is bound.

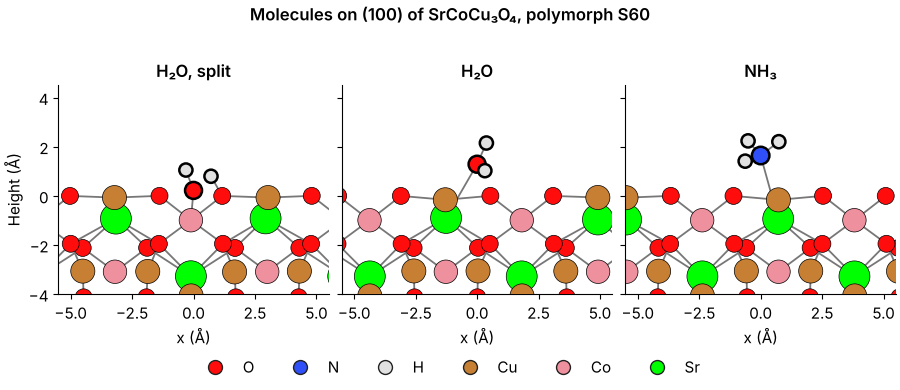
The geometries of the most strongly bound molecules in PET-MAD, seen along y, with a slice of the slab 7.2 Å deep. The molecule's atoms have heavy outlines and are drawn in front, and heights are from the face's outermost atom, which can lie outside the slice.

## Limits

These are static energies at 0 K for one molecule in each cell, with no zero-point energy or entropy. No barrier to splitting was calculated, and a search from random starts can miss the lowest site. Molecules with a spin, such as O₂, were left out, as PET-MAD has none. CO₂ was only started straight, and its lowest try stayed nearly so. Bent and bonded to the face, it might bind far more strongly. No try has a value in DFT, so these have no error bar.

## Warnings and later runs

These are from the report's output for this calculation, and apply here too.

PET-MAD usually overbinds CO₂. On other faces, DFT bound it more weakly in 95% of 257 checks, by a median of 0.15 eV, or 28%.
